# Local structure and the atoms' vibrations: CsRbZn3AuH9, polymorph S15

The nominal charges in CsRbZn3AuH9 are Cs +1, Rb +1, Zn +2, Au +1 and H -1.

The phonons here are calculated in the learned interatomic potential that was used for the structure search.

Total scattering and X-ray absorption fine structure see distances between atoms, blurred by vibration. Neighbours tend to move together, so the blur is less than their separate motions would give. For two atoms joined by the unit vector d, the mean square relative displacement is σ² = d·U₁·d + d·U₂·d − 2⟨(d·u₁)(d·u₂)⟩, where U is an atom's own mean square displacement and the last term is summed over all the phonons with their phases.

## Polymorph S15

The phonons are the learned potential's, from a supercell of 2580 atoms and a mesh of 10×8×4 wave vectors. Distances are those of its static structure, with no thermal expansion.

### Near contacts

Each row is a set of contacts that symmetry makes equal, in the first shell of its two elements. Two elements are listed if their shortest distance is within 1.25 times the larger of their nearest-neighbour distances. A shell ends at the widest gap in their distances that begins within 1.35 times the shortest. σ² is in Å². The last column is the share of the two atoms' separate motion at 300 K that their moving together removes.

| Pair | Length (Å) | In the primitive cell | σ² at 20 K | σ² at 100 K | σ² at 200 K | σ² at 300 K | σ² at 450 K | σ² at 600 K | Correlation |
| --- | --- | --- | --- | --- | --- | --- | --- | --- | --- |
| H–H | 0.748 | 1 | 0.0078 | 0.0078 | 0.0078 | 0.0078 | 0.0078 | 0.0078 | 98% |
| H–H | 0.748 | 1 | 0.0078 | 0.0078 | 0.0078 | 0.0078 | 0.0078 | 0.0078 | 98% |
| H–H | 0.748 | 1 | 0.0078 | 0.0078 | 0.0078 | 0.0078 | 0.0078 | 0.0078 | 97% |
| H–H | 0.749 | 1 | 0.0078 | 0.0078 | 0.0078 | 0.0078 | 0.0078 | 0.0078 | 96% |
| H–H | 0.749 | 1 | 0.0078 | 0.0078 | 0.0078 | 0.0078 | 0.0078 | 0.0078 | 95% |
| H–H | 0.749 | 1 | 0.0078 | 0.0078 | 0.0078 | 0.0078 | 0.0078 | 0.0078 | 96% |
| Zn–H | 1.586 | 1 | 0.0098 | 0.0098 | 0.0099 | 0.0100 | 0.0101 | 0.0104 | 80% |
| Zn–H | 1.588 | 1 | 0.0099 | 0.0099 | 0.0099 | 0.0100 | 0.0102 | 0.0105 | 80% |
| Zn–H | 1.588 | 1 | 0.0099 | 0.0099 | 0.0100 | 0.0101 | 0.0102 | 0.0105 | 81% |
| Zn–H | 1.589 | 1 | 0.0099 | 0.0099 | 0.0100 | 0.0101 | 0.0102 | 0.0105 | 80% |
| Zn–H | 1.608 | 1 | 0.0105 | 0.0105 | 0.0106 | 0.0106 | 0.0109 | 0.0113 | 86% |
| Zn–H | 1.608 | 1 | 0.0105 | 0.0106 | 0.0106 | 0.0107 | 0.0109 | 0.0113 | 88% |
| Zn–H | 1.618 | 1 | 0.0108 | 0.0108 | 0.0109 | 0.0109 | 0.0111 | 0.0116 | 83% |
| Zn–H | 1.618 | 1 | 0.0108 | 0.0108 | 0.0109 | 0.0110 | 0.0112 | 0.0116 | 84% |
| Zn–H | 1.621 | 1 | 0.0108 | 0.0108 | 0.0109 | 0.0109 | 0.0112 | 0.0116 | 79% |
| Zn–H | 1.621 | 1 | 0.0108 | 0.0108 | 0.0109 | 0.0110 | 0.0112 | 0.0117 | 80% |
| Zn–H | 1.626 | 1 | 0.0109 | 0.0110 | 0.0110 | 0.0111 | 0.0114 | 0.0119 | 77% |
| Zn–H | 1.627 | 1 | 0.0110 | 0.0110 | 0.0111 | 0.0111 | 0.0114 | 0.0119 | 78% |
| Zn–H | 1.717 | 1 | 0.0135 | 0.0136 | 0.0139 | 0.0143 | 0.0152 | 0.0165 | 74% |
| Zn–H | 1.720 | 1 | 0.0135 | 0.0137 | 0.0139 | 0.0143 | 0.0153 | 0.0166 | 77% |
| Zn–H | 1.724 | 1 | 0.0137 | 0.0138 | 0.0141 | 0.0145 | 0.0155 | 0.0170 | 73% |
| Zn–H | 1.726 | 1 | 0.0137 | 0.0139 | 0.0142 | 0.0146 | 0.0157 | 0.0171 | 74% |
| Zn–H | 1.741 | 1 | 0.0147 | 0.0148 | 0.0150 | 0.0155 | 0.0166 | 0.0182 | 73% |
| Zn–H | 1.747 | 1 | 0.0148 | 0.0149 | 0.0152 | 0.0156 | 0.0168 | 0.0185 | 70% |
| Zn–H | 1.750 | 1 | 0.0150 | 0.0151 | 0.0154 | 0.0159 | 0.0171 | 0.0189 | 76% |
| Zn–H | 1.752 | 1 | 0.0150 | 0.0152 | 0.0154 | 0.0159 | 0.0171 | 0.0189 | 71% |
| Zn–H | 1.769 | 1 | 0.0157 | 0.0158 | 0.0162 | 0.0168 | 0.0183 | 0.0205 | 75% |
| Zn–H | 1.770 | 1 | 0.0157 | 0.0159 | 0.0163 | 0.0169 | 0.0184 | 0.0206 | 74% |
| Zn–H | 1.772 | 1 | 0.0159 | 0.0161 | 0.0165 | 0.0171 | 0.0187 | 0.0209 | 77% |
| Zn–H | 1.774 | 1 | 0.0160 | 0.0162 | 0.0166 | 0.0172 | 0.0189 | 0.0211 | 75% |
| Zn–H | 1.802 | 1 | 0.0168 | 0.0170 | 0.0176 | 0.0184 | 0.0204 | 0.0231 | 66% |
| Zn–H | 1.806 | 1 | 0.0170 | 0.0172 | 0.0178 | 0.0186 | 0.0206 | 0.0234 | 67% |
| Zn–H | 1.809 | 1 | 0.0170 | 0.0173 | 0.0179 | 0.0187 | 0.0208 | 0.0236 | 65% |
| Zn–H | 1.810 | 1 | 0.0172 | 0.0174 | 0.0180 | 0.0188 | 0.0209 | 0.0237 | 66% |
| Zn–H | 1.860 | 1 | 0.0211 | 0.0213 | 0.0218 | 0.0231 | 0.0263 | 0.0306 | 57% |
| Zn–H | 1.864 | 1 | 0.0213 | 0.0215 | 0.0221 | 0.0234 | 0.0268 | 0.0312 | 60% |
| Zn–H | 1.869 | 1 | 0.0217 | 0.0218 | 0.0224 | 0.0237 | 0.0271 | 0.0317 | 57% |
| Zn–H | 1.875 | 1 | 0.0219 | 0.0221 | 0.0227 | 0.0242 | 0.0278 | 0.0326 | 63% |
| Rb–H | 2.741 | 1 | 0.0262 | 0.0275 | 0.0305 | 0.0351 | 0.0439 | 0.0539 | 49% |
| Rb–H | 2.746 | 1 | 0.0178 | 0.0213 | 0.0274 | 0.0342 | 0.0453 | 0.0568 | 42% |
| Rb–H | 2.747 | 1 | 0.0265 | 0.0280 | 0.0312 | 0.0361 | 0.0453 | 0.0559 | 50% |
| Rb–H | 2.769 | 1 | 0.0198 | 0.0235 | 0.0299 | 0.0374 | 0.0495 | 0.0624 | 41% |
| Rb–H | 2.769 | 1 | 0.0250 | 0.0270 | 0.0309 | 0.0361 | 0.0457 | 0.0565 | 46% |
| Rb–H | 2.778 | 1 | 0.0259 | 0.0279 | 0.0317 | 0.0368 | 0.0464 | 0.0572 | 44% |
| Rb–H | 2.784 | 1 | 0.0254 | 0.0276 | 0.0318 | 0.0374 | 0.0475 | 0.0589 | 45% |
| Rb–H | 2.823 | 1 | 0.0175 | 0.0213 | 0.0278 | 0.0350 | 0.0464 | 0.0583 | 40% |
| Rb–H | 2.856 | 1 | 0.0156 | 0.0203 | 0.0278 | 0.0357 | 0.0478 | 0.0603 | 35% |
| Rb–H | 2.865 | 1 | 0.0280 | 0.0313 | 0.0375 | 0.0453 | 0.0591 | 0.0741 | 41% |
| Rb–H | 2.866 | 1 | 0.0273 | 0.0296 | 0.0340 | 0.0401 | 0.0513 | 0.0638 | 39% |
| Rb–H | 2.875 | 1 | 0.0273 | 0.0297 | 0.0344 | 0.0407 | 0.0521 | 0.0649 | 39% |
| Rb–H | 2.886 | 1 | 0.0285 | 0.0313 | 0.0367 | 0.0438 | 0.0566 | 0.0708 | 35% |
| Rb–H | 2.900 | 1 | 0.0176 | 0.0225 | 0.0303 | 0.0384 | 0.0510 | 0.0642 | 24% |
| Rb–H | 2.920 | 1 | 0.0325 | 0.0374 | 0.0467 | 0.0584 | 0.0784 | 0.0999 | 50% |
| Rb–H | 2.934 | 1 | 0.0183 | 0.0233 | 0.0313 | 0.0396 | 0.0528 | 0.0665 | 22% |
| Rb–H | 2.942 | 1 | 0.0302 | 0.0345 | 0.0424 | 0.0522 | 0.0692 | 0.0876 | 32% |
| Rb–H | 2.965 | 1 | 0.0336 | 0.0401 | 0.0516 | 0.0657 | 0.0894 | 0.1145 | 44% |
| Rb–H | 2.978 | 1 | 0.0309 | 0.0345 | 0.0417 | 0.0510 | 0.0672 | 0.0849 | 35% |
| Rb–H | 2.986 | 1 | 0.0448 | 0.0478 | 0.0585 | 0.0740 | 0.1008 | 0.1294 | 35% |
| Rb–H | 2.988 | 1 | 0.0358 | 0.0415 | 0.0525 | 0.0665 | 0.0903 | 0.1156 | 30% |
| Rb–H | 3.019 | 1 | 0.0388 | 0.0461 | 0.0601 | 0.0775 | 0.1066 | 0.1373 | 27% |
| Rb–H | 3.033 | 1 | 0.0462 | 0.0500 | 0.0622 | 0.0793 | 0.1087 | 0.1399 | 44% |
| Rb–H | 3.042 | 1 | 0.0455 | 0.0487 | 0.0599 | 0.0761 | 0.1041 | 0.1339 | 34% |
| Rb–H | 3.045 | 1 | 0.0338 | 0.0395 | 0.0503 | 0.0635 | 0.0859 | 0.1098 | 25% |
| Rb–H | 3.063 | 1 | 0.0528 | 0.0672 | 0.0964 | 0.1309 | 0.1861 | 0.2432 | 32% |
| Rb–H | 3.068 | 1 | 0.0328 | 0.0385 | 0.0490 | 0.0618 | 0.0834 | 0.1064 | 29% |
| Rb–H | 3.080 | 1 | 0.0536 | 0.0618 | 0.0837 | 0.1113 | 0.1566 | 0.2038 | 27% |
| Rb–H | 3.080 | 1 | 0.0550 | 0.0598 | 0.0781 | 0.1026 | 0.1434 | 0.1862 | 26% |
| Rb–H | 3.081 | 1 | 0.0472 | 0.0568 | 0.0775 | 0.1027 | 0.1441 | 0.1872 | 34% |
| Rb–H | 3.087 | 1 | 0.0570 | 0.0627 | 0.0838 | 0.1112 | 0.1564 | 0.2034 | 30% |
| Rb–H | 3.095 | 1 | 0.0531 | 0.0578 | 0.0751 | 0.0983 | 0.1371 | 0.1778 | 25% |
| Rb–H | 3.108 | 1 | 0.0562 | 0.0608 | 0.0795 | 0.1047 | 0.1466 | 0.1905 | 40% |
| Rb–H | 3.114 | 1 | 0.0526 | 0.0582 | 0.0763 | 0.1001 | 0.1397 | 0.1812 | 39% |
| Rb–H | 3.156 | 1 | 0.0590 | 0.0653 | 0.0885 | 0.1181 | 0.1668 | 0.2174 | 29% |
| Rb–H | 3.186 | 1 | 0.0675 | 0.0763 | 0.1074 | 0.1462 | 0.2087 | 0.2733 | 34% |
| Rb–H | 3.205 | 1 | 0.0388 | 0.0511 | 0.0717 | 0.0952 | 0.1333 | 0.1729 | 10% |
| Rb–H | 3.223 | 1 | 0.0578 | 0.0709 | 0.1015 | 0.1382 | 0.1972 | 0.2580 | 21% |
| Rb–H | 3.232 | 1 | 0.0256 | 0.0356 | 0.0506 | 0.0667 | 0.0922 | 0.1186 | 5% |
| Rb–H | 3.315 | 1 | 0.0259 | 0.0371 | 0.0538 | 0.0716 | 0.0996 | 0.1285 | 4% |
| Rb–H | 3.405 | 1 | 0.0761 | 0.0982 | 0.1506 | 0.2109 | 0.3057 | 0.4026 | 11% |
| Rb–H | 3.565 | 1 | 0.0413 | 0.0534 | 0.0747 | 0.0996 | 0.1398 | 0.1817 | 14% |
| Rb–H | 3.577 | 1 | 0.0428 | 0.0565 | 0.0805 | 0.1082 | 0.1528 | 0.1990 | 15% |
| Rb–H | 3.615 | 1 | 0.0841 | 0.1139 | 0.1821 | 0.2585 | 0.3775 | 0.4984 | 6% |
| Cs–H | 2.863 | 1 | 0.0183 | 0.0214 | 0.0265 | 0.0326 | 0.0426 | 0.0531 | 46% |
| Cs–H | 2.904 | 1 | 0.0205 | 0.0241 | 0.0300 | 0.0370 | 0.0487 | 0.0612 | 46% |
| Cs–H | 2.921 | 1 | 0.0245 | 0.0273 | 0.0320 | 0.0380 | 0.0487 | 0.0605 | 49% |
| Cs–H | 2.933 | 1 | 0.0249 | 0.0280 | 0.0332 | 0.0397 | 0.0512 | 0.0638 | 48% |
| Cs–H | 2.940 | 1 | 0.0261 | 0.0282 | 0.0321 | 0.0375 | 0.0474 | 0.0586 | 42% |
| Cs–H | 2.944 | 1 | 0.0153 | 0.0190 | 0.0251 | 0.0316 | 0.0417 | 0.0522 | 39% |
| Cs–H | 2.969 | 1 | 0.0299 | 0.0322 | 0.0369 | 0.0438 | 0.0564 | 0.0705 | 48% |
| Cs–H | 2.969 | 1 | 0.0139 | 0.0181 | 0.0247 | 0.0314 | 0.0417 | 0.0522 | 36% |
| Cs–H | 2.972 | 1 | 0.0246 | 0.0273 | 0.0321 | 0.0380 | 0.0486 | 0.0604 | 46% |
| Cs–H | 2.976 | 1 | 0.0305 | 0.0329 | 0.0381 | 0.0454 | 0.0589 | 0.0738 | 50% |
| Cs–H | 2.978 | 1 | 0.0249 | 0.0275 | 0.0322 | 0.0381 | 0.0488 | 0.0606 | 46% |
| Cs–H | 3.016 | 1 | 0.0277 | 0.0309 | 0.0366 | 0.0440 | 0.0571 | 0.0715 | 38% |
| Cs–H | 3.056 | 1 | 0.0284 | 0.0315 | 0.0371 | 0.0444 | 0.0576 | 0.0721 | 33% |
| Cs–H | 3.074 | 1 | 0.0291 | 0.0322 | 0.0381 | 0.0459 | 0.0598 | 0.0751 | 40% |
| Cs–H | 3.075 | 1 | 0.0170 | 0.0224 | 0.0306 | 0.0390 | 0.0521 | 0.0657 | 22% |
| Cs–H | 3.091 | 1 | 0.0320 | 0.0378 | 0.0479 | 0.0604 | 0.0817 | 0.1043 | 54% |
| Cs–H | 3.101 | 1 | 0.0297 | 0.0338 | 0.0411 | 0.0503 | 0.0664 | 0.0838 | 30% |
| Cs–H | 3.103 | 1 | 0.0172 | 0.0224 | 0.0302 | 0.0383 | 0.0510 | 0.0642 | 21% |
| Cs–H | 3.127 | 1 | 0.0426 | 0.0459 | 0.0558 | 0.0701 | 0.0951 | 0.1218 | 56% |
| Cs–H | 3.129 | 1 | 0.0422 | 0.0459 | 0.0561 | 0.0706 | 0.0958 | 0.1227 | 35% |
| Cs–H | 3.136 | 1 | 0.0406 | 0.0446 | 0.0550 | 0.0692 | 0.0939 | 0.1203 | 44% |
| Cs–H | 3.137 | 1 | 0.0332 | 0.0401 | 0.0518 | 0.0661 | 0.0900 | 0.1154 | 48% |
| Cs–H | 3.148 | 1 | 0.0320 | 0.0367 | 0.0456 | 0.0567 | 0.0758 | 0.0963 | 30% |
| Cs–H | 3.152 | 1 | 0.0442 | 0.0503 | 0.0649 | 0.0839 | 0.1158 | 0.1495 | 43% |
| Cs–H | 3.158 | 1 | 0.0431 | 0.0461 | 0.0557 | 0.0700 | 0.0949 | 0.1216 | 35% |
| Cs–H | 3.168 | 1 | 0.0313 | 0.0367 | 0.0463 | 0.0579 | 0.0777 | 0.0989 | 35% |
| Cs–H | 3.171 | 1 | 0.0491 | 0.0537 | 0.0682 | 0.0880 | 0.1217 | 0.1573 | 35% |
| Cs–H | 3.184 | 1 | 0.0463 | 0.0502 | 0.0626 | 0.0800 | 0.1098 | 0.1413 | 52% |
| Cs–H | 3.228 | 1 | 0.0224 | 0.0298 | 0.0409 | 0.0527 | 0.0715 | 0.0912 | 15% |
| Cs–H | 3.247 | 1 | 0.0517 | 0.0559 | 0.0712 | 0.0923 | 0.1281 | 0.1658 | 28% |
| Cs–H | 3.266 | 1 | 0.0541 | 0.0589 | 0.0766 | 0.1004 | 0.1402 | 0.1819 | 27% |
| Cs–H | 3.277 | 1 | 0.0364 | 0.0469 | 0.0642 | 0.0842 | 0.1169 | 0.1510 | 18% |
| Cs–H | 3.279 | 1 | 0.0548 | 0.0586 | 0.0754 | 0.0987 | 0.1379 | 0.1790 | 51% |
| Cs–H | 3.291 | 1 | 0.0543 | 0.0636 | 0.0870 | 0.1163 | 0.1643 | 0.2142 | 28% |
| Cs–H | 3.296 | 1 | 0.0594 | 0.0654 | 0.0878 | 0.1169 | 0.1648 | 0.2147 | 29% |
| Cs–H | 3.311 | 1 | 0.0227 | 0.0316 | 0.0446 | 0.0584 | 0.0801 | 0.1026 | 13% |
| Cs–H | 3.330 | 1 | 0.0444 | 0.0609 | 0.0878 | 0.1186 | 0.1681 | 0.2193 | 9% |
| Cs–H | 3.338 | 1 | 0.0629 | 0.0684 | 0.0925 | 0.1241 | 0.1758 | 0.2295 | 45% |
| Cs–H | 3.385 | 1 | 0.0613 | 0.0686 | 0.0939 | 0.1262 | 0.1789 | 0.2336 | 28% |
| Cs–H | 3.426 | 1 | 0.0735 | 0.0901 | 0.1344 | 0.1865 | 0.2691 | 0.3537 | 18% |
| Cs–H | 3.433 | 1 | 0.0552 | 0.0905 | 0.1439 | 0.2022 | 0.2932 | 0.3860 | −6% |
| Cs–H | 3.609 | 1 | 0.0800 | 0.1019 | 0.1581 | 0.2224 | 0.3234 | 0.4262 | 12% |
| H–Au | 1.731 | 1 | 0.0112 | 0.0113 | 0.0114 | 0.0115 | 0.0119 | 0.0126 | 72% |
| H–Au | 1.733 | 1 | 0.0112 | 0.0113 | 0.0114 | 0.0116 | 0.0120 | 0.0127 | 72% |
| H–Au | 1.736 | 1 | 0.0114 | 0.0114 | 0.0115 | 0.0117 | 0.0121 | 0.0128 | 72% |
| H–Au | 1.737 | 1 | 0.0114 | 0.0115 | 0.0116 | 0.0118 | 0.0122 | 0.0129 | 73% |
| Cs–Au | 3.512 | 1 | 0.0037 | 0.0095 | 0.0183 | 0.0272 | 0.0407 | 0.0542 | 50% |
| Cs–Au | 3.518 | 1 | 0.0037 | 0.0094 | 0.0181 | 0.0269 | 0.0402 | 0.0535 | 48% |
| Cs–Au | 3.728 | 1 | 0.0051 | 0.0158 | 0.0309 | 0.0461 | 0.0690 | 0.0919 | 20% |
| Cs–Au | 3.739 | 1 | 0.0053 | 0.0169 | 0.0330 | 0.0492 | 0.0737 | 0.0982 | 21% |

Where a shell is narrow, a measurement sees its thermal σ² and the static variance of its lengths added together. By kind, and split at any gap of over 0.2 Å, these are:

| Pair | Contacts in the primitive cell | Mean length (Å) | Static variance (Å²) | Thermal σ² at 20 K (Å²) | At 300 K | Range of lengths (Å) | Range of σ² at 300 K |
| --- | --- | --- | --- | --- | --- | --- | --- |
| H–H | 6 | 0.748 | 0.0000 | 0.0078 | 0.0078 | 0.748 to 0.749 | 0.0078 to 0.0078 |
| Zn–H | 32 | 1.717 | 0.0088 | 0.0143 | 0.0152 | 1.586 to 1.875 | 0.0100 to 0.0242 |
| Rb–H | 44 | 3.034 | 0.0469 | 0.0386 | 0.0789 | 2.741 to 3.615 | 0.0342 to 0.2585 |
| Cs–H | 42 | 3.145 | 0.0275 | 0.0374 | 0.0750 | 2.863 to 3.609 | 0.0314 to 0.2224 |
| H–Au | 4 | 1.734 | 0.0000 | 0.0113 | 0.0116 | 1.731 to 1.737 | 0.0115 to 0.0118 |
| Cs–Au from 3.51 Å | 2 | 3.515 | 0.0000 | 0.0037 | 0.0271 | 3.512 to 3.518 | 0.0269 to 0.0272 |
| Cs–Au from 3.73 Å | 2 | 3.734 | 0.0000 | 0.0052 | 0.0476 | 3.728 to 3.739 | 0.0461 to 0.0492 |

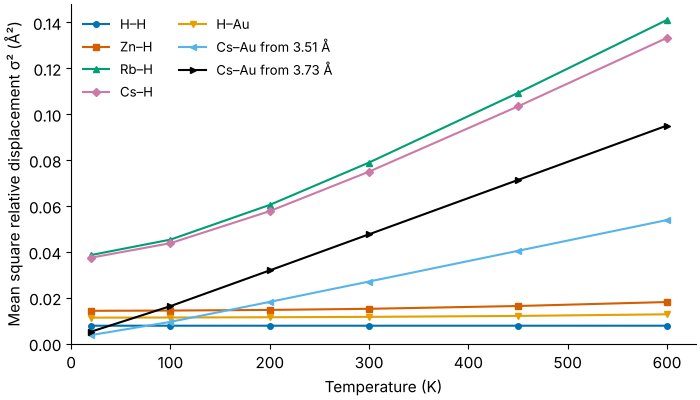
The mean σ² of each kind of near contact in S15. A stiff bond has a small value that rises slowly.

### Pair distribution

Every pair within 13.5 Å adds a Gaussian of variance σ² at its distance. With ρᵢⱼ(r) the pairs of two elements per Å and per atom, each counted from both of its atoms, ρ the atoms per Å³ and w an element's weight, G(r) = Σ wᵢ·wⱼ·ρᵢⱼ(r)/(⟨w⟩²·r) − 4πr·ρ. Here ρ = 1/16.299. For X-rays w is taken as the atomic number. At 300 K, in 1/Å²:

| r (Å) | X-rays |
| --- | --- |
| 1.20 | −0.93 |
| 1.30 | −1.00 |
| 1.40 | −1.06 |
| 1.50 | −1.08 |
| 1.60 | −1.06 |
| 1.70 | −1.10 |
| 1.80 | −1.22 |
| 1.90 | −1.38 |
| 2.00 | −1.51 |
| 2.10 | −1.61 |
| 2.20 | −1.69 |
| 2.30 | −1.72 |
| 2.40 | −0.98 |
| 2.50 | 3.28 |
| 2.60 | 6.83 |
| 2.70 | 3.09 |
| 2.80 | −0.05 |
| 2.90 | −0.78 |
| 3.00 | −0.66 |
| 3.10 | −0.90 |
| 3.20 | −1.43 |
| 3.30 | −1.38 |
| 3.40 | −0.59 |
| 3.50 | 0.55 |
| 3.60 | 1.49 |
| 3.70 | 1.76 |
| 3.80 | 1.31 |
| 3.90 | 0.50 |
| 4.00 | −0.17 |
| 4.10 | −0.36 |
| 4.20 | −0.25 |
| 4.30 | −0.34 |
| 4.40 | −0.66 |
| 4.50 | −0.70 |
| 4.60 | −0.14 |
| 4.70 | 0.70 |
| 4.80 | 0.89 |
| 4.90 | 0.44 |
| 5.00 | 0.11 |
| 5.10 | −0.04 |
| 5.20 | −0.22 |
| 5.30 | −0.47 |
| 5.40 | −0.80 |
| 5.50 | −1.12 |
| 5.60 | −1.36 |
| 5.70 | −1.42 |
| 5.80 | −1.19 |
| 5.90 | −0.68 |
| 6.00 | −0.12 |
| 6.10 | 0.25 |
| 6.20 | 0.24 |
| 6.30 | −0.26 |
| 6.40 | −0.99 |
| 6.50 | −1.51 |
| 6.60 | −1.55 |
| 6.70 | −1.17 |
| 6.80 | −0.56 |
| 6.90 | 0.01 |
| 7.00 | 0.37 |
| 7.10 | 0.54 |
| 7.20 | 0.55 |
| 7.30 | 0.34 |
| 7.40 | 0.06 |
| 7.50 | −0.01 |
| 7.60 | 0.29 |
| 7.70 | 0.62 |
| 7.80 | 0.37 |
| 7.90 | −0.35 |
| 8.00 | −0.85 |

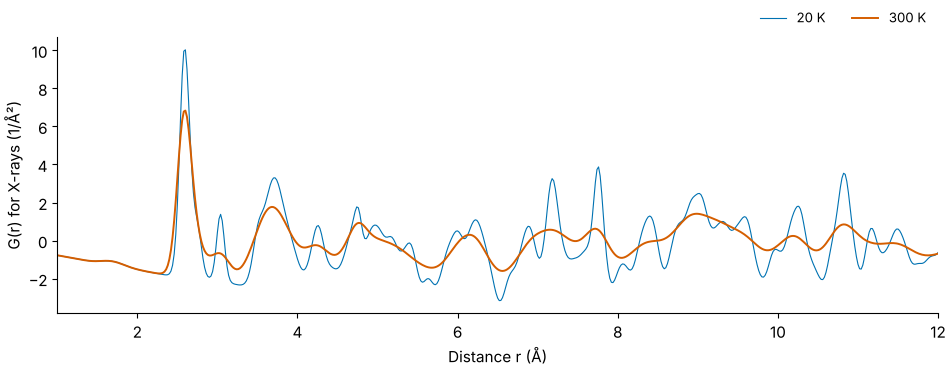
The reduced pair distribution function of S15 at 20 and 300 K, weighted for X-rays. The peaks' widths come from harmonic vibration alone, with no instrument's blur.

### Kinetic energies and isotopes

An atom's kinetic energy K is half of its share of every mode's energy, and its mean force constant is its mass times its mean square angular frequency. K exceeds the classical 3kT/2 by an amount that, when hot, goes as the force constant over the mass, so among one element's sites the stiffest draws the heavy isotopes most. Modes too soft to count elsewhere are given their classical energy here. For a nominal isotope one unit heavier than the element's mean mass m, whether or not it has one, ln β = (K/kT − 3/2)/(m + 1), to first order in the mass. For the first site below at 300 K that is (107.274/25.852 − 1.5)/(1.01 + 1) = 1319.50×10⁻³. Between two phases at equilibrium the difference of their 1000 ln β is the vibrational part of the fractionation, per thousand. In the heaviest elements the nucleus's size matters more.

| Element | Atoms | Nearest neighbour (Å) | K at 20 K (meV) | K at 300 K | K at 600 K | Force constant (N/m) | 1000 ln β at 300 K | At 600 K |
| --- | --- | --- | --- | --- | --- | --- | --- | --- |
| H | 1 | 0.749 | 94.693 | 107.274 | 135.509 | 189 | 1319.50 | 558.20 |
| H | 1 | 0.748 | 87.872 | 104.312 | 134.099 | 188 | 1262.44 | 544.61 |
| H | 1 | 0.749 | 91.768 | 106.501 | 135.176 | 188 | 1304.61 | 554.99 |
| H | 1 | 0.748 | 90.301 | 105.496 | 134.684 | 188 | 1285.25 | 550.26 |
| H | 1 | 0.749 | 91.521 | 105.721 | 134.802 | 188 | 1289.57 | 551.38 |
| H | 1 | 0.749 | 91.746 | 106.259 | 135.031 | 188 | 1299.94 | 553.60 |
| H | 1 | 1.741 | 89.720 | 92.978 | 111.520 | 61 | 1044.09 | 327.14 |
| H | 1 | 1.726 | 89.471 | 93.137 | 111.892 | 62 | 1047.17 | 330.72 |
| H | 1 | 1.608 | 85.698 | 91.404 | 112.593 | 66 | 1013.77 | 337.47 |
| H | 1 | 1.747 | 90.391 | 93.475 | 111.815 | 61 | 1053.67 | 329.98 |
| H | 1 | 1.724 | 90.128 | 93.487 | 112.043 | 62 | 1053.91 | 332.17 |
| H | 1 | 1.618 | 84.701 | 90.020 | 111.301 | 63 | 987.12 | 325.02 |
| H | 1 | 1.737 | 85.800 | 91.036 | 111.626 | 63 | 1006.70 | 328.16 |
| H | 1 | 1.589 | 84.425 | 91.095 | 113.241 | 69 | 1007.83 | 343.71 |
| H | 1 | 1.621 | 87.198 | 91.720 | 112.290 | 65 | 1019.86 | 334.56 |
| H | 1 | 1.736 | 86.822 | 91.815 | 112.167 | 64 | 1021.70 | 333.37 |
| H | 1 | 1.588 | 84.612 | 91.308 | 113.459 | 70 | 1011.92 | 345.81 |
| H | 1 | 1.626 | 87.792 | 92.032 | 112.311 | 65 | 1025.88 | 334.76 |
| H | 1 | 0.748 | 88.654 | 104.677 | 134.238 | 188 | 1269.46 | 545.95 |
| H | 1 | 0.748 | 89.984 | 105.080 | 134.534 | 189 | 1277.24 | 548.80 |
| H | 1 | 0.749 | 92.152 | 106.371 | 135.122 | 189 | 1302.09 | 554.47 |
| H | 1 | 0.748 | 93.301 | 106.550 | 135.176 | 189 | 1305.54 | 554.99 |
| H | 1 | 0.748 | 86.297 | 103.640 | 133.744 | 187 | 1249.49 | 541.20 |
| H | 1 | 0.749 | 92.417 | 106.764 | 135.353 | 189 | 1309.67 | 556.69 |
| H | 1 | 1.752 | 90.674 | 93.627 | 111.857 | 61 | 1056.60 | 330.39 |
| H | 1 | 1.717 | 90.479 | 93.792 | 112.284 | 62 | 1059.78 | 334.50 |
| H | 1 | 1.618 | 83.800 | 89.405 | 110.929 | 63 | 975.27 | 321.44 |
| H | 1 | 1.750 | 89.623 | 92.781 | 111.304 | 60 | 1040.31 | 325.05 |
| H | 1 | 1.720 | 89.777 | 93.374 | 112.073 | 62 | 1051.72 | 332.46 |
| H | 1 | 1.608 | 83.969 | 90.281 | 111.908 | 65 | 992.15 | 330.88 |
| H | 1 | 1.731 | 86.635 | 91.822 | 112.328 | 65 | 1021.83 | 334.92 |
| H | 1 | 1.586 | 84.396 | 91.282 | 113.533 | 70 | 1011.43 | 346.53 |
| H | 1 | 1.627 | 87.484 | 91.767 | 112.125 | 64 | 1020.77 | 332.97 |
| H | 1 | 1.733 | 85.628 | 91.064 | 111.800 | 64 | 1007.23 | 329.84 |
| H | 1 | 1.588 | 84.082 | 90.906 | 113.131 | 69 | 1004.18 | 342.65 |
| H | 1 | 1.621 | 86.782 | 91.377 | 112.063 | 65 | 1013.26 | 332.37 |
| Zn | 1 | 1.608 | 13.774 | 41.207 | 78.909 | 150 | 1.42 | 0.39 |
| Zn | 1 | 1.589 | 13.084 | 41.105 | 78.877 | 149 | 1.36 | 0.38 |
| Zn | 1 | 1.621 | 13.102 | 40.830 | 78.685 | 124 | 1.20 | 0.33 |
| Zn | 1 | 1.618 | 13.878 | 41.200 | 78.898 | 148 | 1.41 | 0.39 |
| Zn | 1 | 1.626 | 13.126 | 40.831 | 78.682 | 124 | 1.20 | 0.33 |
| Zn | 1 | 1.588 | 13.151 | 41.115 | 78.884 | 150 | 1.36 | 0.39 |
| Zn | 1 | 1.618 | 13.891 | 41.199 | 78.895 | 148 | 1.41 | 0.39 |
| Zn | 1 | 1.586 | 13.138 | 41.113 | 78.885 | 150 | 1.36 | 0.39 |
| Zn | 1 | 1.627 | 13.114 | 40.828 | 78.680 | 123 | 1.19 | 0.33 |
| Zn | 1 | 1.608 | 13.721 | 41.197 | 78.900 | 149 | 1.41 | 0.39 |
| Zn | 1 | 1.621 | 13.115 | 40.832 | 78.686 | 124 | 1.20 | 0.33 |
| Zn | 1 | 1.588 | 13.052 | 41.102 | 78.878 | 149 | 1.35 | 0.39 |
| Rb | 1 | 2.747 | 6.304 | 39.181 | 77.761 | 28 | 0.18 | 0.05 |
| Rb | 1 | 2.769 | 6.480 | 39.192 | 77.765 | 29 | 0.19 | 0.05 |
| Rb | 1 | 2.741 | 6.245 | 39.175 | 77.757 | 27 | 0.18 | 0.05 |
| Rb | 1 | 2.746 | 6.494 | 39.184 | 77.761 | 28 | 0.18 | 0.05 |
| Cs | 1 | 2.921 | 5.099 | 39.028 | 77.683 | 27 | 0.07 | 0.02 |
| Cs | 1 | 2.863 | 5.526 | 39.067 | 77.702 | 31 | 0.08 | 0.02 |
| Cs | 1 | 2.933 | 5.082 | 39.028 | 77.683 | 27 | 0.07 | 0.02 |
| Cs | 1 | 2.904 | 5.519 | 39.074 | 77.706 | 32 | 0.09 | 0.02 |
| Au | 1 | 1.731 | 8.517 | 39.663 | 78.023 | 151 | 0.17 | 0.05 |
| Au | 1 | 1.736 | 8.489 | 39.656 | 78.019 | 149 | 0.17 | 0.05 |
| Au | 1 | 1.737 | 8.465 | 39.655 | 78.018 | 149 | 0.17 | 0.05 |
| Au | 1 | 1.733 | 8.515 | 39.667 | 78.024 | 151 | 0.17 | 0.05 |

## Limits

As a test, six supercells were drawn from the harmonic phonons' own distribution of displacements, with zero-point motion. This is the rms force that the harmonic constants miss in them, as a share of the whole, at the first of 100, 300 and 600 K where it passes 40%. The test's supercell is smaller than the phonons', and has harmonic constants of its own. A large share need not shift an element's mean frequency much.

| T (K) | All atoms of S15 | H | Zn | Rb | Cs | Au |
| --- | --- | --- | --- | --- | --- | --- |
| 100 | 75% | 78% | 43% | 44% | 43% | 45% |

The motion is harmonic, so the peaks are symmetric. These values have no error bar of their own. For these phonons DFT's structure of S15 was relaxed afresh in the learned potential, which changed it by 0.2% in volume and up to 0.32 Å in an atom's place. The phonons are those of the result, which can differ from the search's structure too. In S15 75% of the rms force at 100 K isn't harmonic, so its values at that temperature and above are rough. No separate long-range electric term is added to the phonons, so the splitting of longitudinal from transverse optical modes is missing at Γ and rough near it. The Cs–H shell has no clear end, as the next distance after 3.609 Å is 3.815 Å. No G(r) is given for neutrons, since the mean scattering length that divides it is near zero or isn't tabulated. Hydrogen's ln β is rough, since it is first order in a mass that doubles.
